# The statistical mechanics of AcV9Sn2

AcV9Sn2 is treated as an alloy, with no charges. This works out the orderings within each of its polymorphs, which polymorph is lowest at each temperature, and whether it would split into other compounds. These energies come from the open learned potential PET-OMat (pet-omat-s v1.0.0), an open potential that learned PBE, not from DFT, and are for static structures at zero pressure. Heights are in meV per atom above the lowest state that the search found. A structure is given by its space group, its conventional cell in Å and degrees, and one atom of each site, with its Wyckoff position and fractional coordinates. Wave vectors and meshes refer to the primitive cell that was calculated, which isn't always the one printed. An atom's neighbours are those within 1.2 times the distance of its nearest, with each distance scaled by the two atoms' covalent radii, and any within the sum of those radii.

## Exchanges

The energy in eV to exchange two atoms and relax, from the cheapest to the dearest exchange tried:
In S1, in a cell of 36 atoms: V with Sn, 1.80 to 2.39; V with Ac, 3.94 to 7.35; Sn with Ac, 3.39.
In S3, in a cell of 36 atoms: V with Sn, 2.05 to 2.66; V with Ac, 2.15 to 5.01; Sn with Ac, 2.08 to 4.06.
In S4, in a cell of 48 atoms: V with Sn, 1.45 to 2.54; V with Ac, 2.55 to 7.02; Sn with Ac, 3.16 to 4.66.
In S5, in a cell of 36 atoms: V with Sn, 1.95 to 2.69; V with Ac, 2.12 to 4.98; Sn with Ac, 2.08 to 4.04.
In S6, in a cell of 48 atoms: V with Sn, 2.15 to 2.74; V with Ac, 2.91 to 7.20; Sn with Ac, 2.93 to 4.35.
In S7, in a cell of 36 atoms: V with Sn, 1.76 to 2.91; V with Ac, 2.81 to 5.09; Sn with Ac, 2.39 to 4.06.
In S8, in a cell of 36 atoms: V with Sn, 1.75 to 2.75; V with Ac, 2.18 to 7.43; Sn with Ac, 3.00.
In S9, in a cell of 48 atoms: V with Sn, 1.02 to 2.79; V with Ac, 0.91 to 3.84; Sn with Ac, 2.25 to 4.27.
In S10, in a cell of 36 atoms: V with Sn, 1.80 to 2.96; V with Ac, 1.66 to 7.25; Sn with Ac, 2.65 to 2.94.
In S11, in a cell of 36 atoms: V with Sn, 2.18 to 2.75; V with Ac, 3.50 to 7.30; Sn with Ac, 3.04.
In S12, in a cell of 48 atoms: V with Sn, 0.74 to 2.35; V with Ac, 0.78 to 7.06; Sn with Ac, 2.29 to 4.65.
In S13, in a cell of 36 atoms: V with Sn, -1.27 to 2.72; V with Ac, 0.95 to 3.61; Sn with Ac, 1.09 to 4.17.

## Framework F1

Framework F1 was taken from state S13. In its cell of 36 atoms, V and Sn share sites, which gives 1107568 arrangements. With the shared sites taken as alike it has space group P3m1, and 6 symmetry operations map the cell on itself. 511 distinct ones were relaxed. A lattice cluster expansion proposed most of them, by importance sampling, but every energy is the potential's own. In 184 the atoms left the framework as they relaxed.

At 300 K, kT = 0.02585 eV. For F1, the 10 largest terms g exp(−ΔE/kT), with ΔE in eV for the cell of 36 atoms above its lowest ordering, and g the number of arrangements that an ordering stands for:
1 × exp(−0.0000/0.02585) = 1
1 × exp(−0.0480/0.02585) = 0.156
18.42 × exp(−1.3070/0.02585) = 2.034e-21
1 × exp(−1.2720/0.02585) = 4.287e-22
1 × exp(−1.2721/0.02585) = 4.263e-22
1 × exp(−1.2722/0.02585) = 4.239e-22
1 × exp(−1.2788/0.02585) = 3.29e-22
1 × exp(−1.2790/0.02585) = 3.267e-22
1 × exp(−1.2794/0.02585) = 3.209e-22
1 × exp(−1.7123/0.02585) = 1.716e-29
The other 501 orderings add 0.
Z = 1.156, so F = −kT ln Z = -0.0037 eV for the cell, or -0.10 meV/atom. The mean ΔE is 0.0065 eV, so S = ln Z + ⟨ΔE⟩/kT = 0.145 + 0.251 = 0.396 k for the cell, against ln 1107568 = 13.918 k for a random arrangement.

At 900 K, kT = 0.07756 eV. For F1, the 10 largest terms g exp(−ΔE/kT), with ΔE in eV for the cell of 36 atoms above its lowest ordering, and g the number of arrangements that an ordering stands for:
1 × exp(−0.0000/0.07756) = 1
1 × exp(−0.0480/0.07756) = 0.5384
18.42 × exp(−1.3070/0.07756) = 8.837e-07
1 × exp(−1.2720/0.07756) = 7.54e-08
1 × exp(−1.2721/0.07756) = 7.526e-08
1 × exp(−1.2722/0.07756) = 7.512e-08
1 × exp(−1.2788/0.07756) = 6.904e-08
1 × exp(−1.2790/0.07756) = 6.888e-08
1 × exp(−1.2794/0.07756) = 6.846e-08
42.77 × exp(−1.9385/0.07756) = 5.973e-10
The other 501 orderings add 1.072e-09.
Z = 1.538, so F = −kT ln Z = -0.0334 eV for the cell, or -0.93 meV/atom. The mean ΔE is 0.0168 eV, so S = ln Z + ⟨ΔE⟩/kT = 0.431 + 0.217 = 0.647 k for the cell, against ln 1107568 = 13.918 k for a random arrangement.

For F1 against temperature: the mean energy and the free energy of the arrangements (meV/atom above the lowest state, without vibrations), their entropy and heat capacity (k per atom), the lowest ordering's share, and the Warren–Cowley parameters of nearest shared sites (V-Sn), which are negative where unlike neighbours are commoner than by chance. Where the atoms' sizes differ much, that shell can miss the longer bonds, and since the parameters are normalised by the overall composition they can then pass their usual bounds. An ordering's symmetry copies count as arrangements here. A random arrangement's entropy is 0.387 k per atom.
100 K: E +0.1, F +0.1, S 0.001, C 0.003, lowest 100%, α 0.19
200 K: E +0.1, F 0.0, S 0.006, C 0.012, lowest 94%, α 0.18
300 K: E +0.2, F -0.1, S 0.011, C 0.011, lowest 86%, α 0.17
450 K: E +0.4, F -0.2, S 0.015, C 0.007, lowest 78%, α 0.15
600 K: E +0.4, F -0.4, S 0.017, C 0.005, lowest 72%, α 0.14
750 K: E +0.5, F -0.6, S 0.017, C 0.003, lowest 68%, α 0.13
900 K: E +0.5, F -0.9, S 0.018, C 0.002, lowest 65%, α 0.12
1050 K: E +0.5, F -1.1, S 0.018, C 0.002, lowest 63%, α 0.12
1200 K: E +0.6, F -1.3, S 0.019, C 0.002, lowest 61%, α 0.12
1500 K: E +0.6, F -1.8, S 0.019, C 0.003, lowest 59%, α 0.11
1800 K: E +0.7, F -2.3, S 0.020, C 0.007, lowest 57%, α 0.11

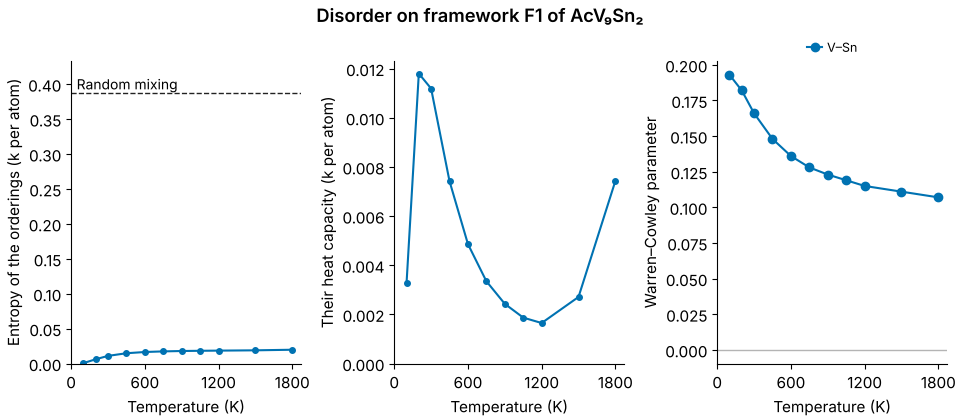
The orderings of framework F1 in equilibrium, without vibrations. Their entropy is 0.011 k per atom at 300 K and 0.018 at 900 K, against 0.387 for random mixing. A negative Warren–Cowley parameter means that unlike neighbours are commoner than by chance.

The lowest ordering of F1:
P1; a 4.369, b 4.371, c 39.363, α 90.0, β 90.0, γ 120.0
Ac 0.667 0.334 0.166
Ac 0.667 0.332 0.499
Ac 0.667 0.333 0.833
V 0.334 0.666 0.254
V 0.332 0.667 0.040
V 0.334 0.666 0.312
V 0.999 0.001 0.020
V 0.000 0.999 0.292
V 0.999 0.001 0.078
V 0.666 0.334 0.999
V 0.667 0.333 0.268
V 0.665 0.334 0.064
V 0.667 0.331 0.601
V 0.000 0.000 0.353
V 0.333 0.665 0.645
V 0.000 0.000 0.411
V 0.333 0.666 0.373
V 0.999 0.998 0.625
V 0.667 0.333 0.333
V 0.334 0.665 0.587
V 0.667 0.333 0.397
V 0.334 0.667 0.920
V 0.332 0.665 0.707
V 0.333 0.667 0.978
V 0.999 0.998 0.687
V 0.000 0.000 0.959
V 0.999 0.000 0.745
V 0.666 0.331 0.666
V 0.667 0.334 0.934
V 0.666 0.332 0.731
Sn 0.333 0.667 0.109
Sn 0.001 0.000 0.223
Sn 0.001 0.999 0.556
Sn 0.334 0.666 0.442
Sn 0.333 0.666 0.776
Sn 0.000 0.000 0.890
Ac has 14 neighbours at 3.37–4.37 Å (uncounted ones from 4.27); V has 10 to 14 neighbours at 2.28–3.06 Å (uncounted ones from 3.06); Sn has 10 neighbours at 2.72–3.38 Å.
Volume 18.09 Å³/atom. Energy +0.1 meV/atom.

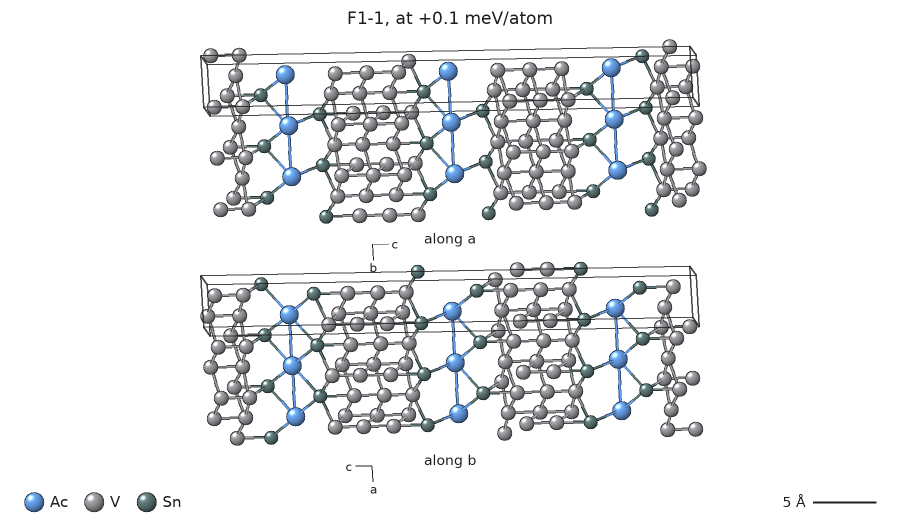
F1-1, at +0.1 meV/atom, seen along a (above) and along b (below), with its conventional cell outlined.

The special quasirandom structure of F1, relaxed:
P1; a 4.331, b 4.331, c 40.031, α 90.0, β 90.0, γ 60.0
Ac 0.667 0.664 0.167
Ac 0.669 0.664 0.498
Ac 0.667 0.666 0.837
V 0.334 0.331 0.254
V 0.334 0.331 0.322
V 0.334 0.331 0.114
V 0.999 0.001 0.017
V 0.001 0.998 0.307
V 0.999 0.001 0.092
V 0.666 0.667 0.005
V 0.666 0.668 0.076
V 0.667 0.666 0.584
V 0.001 0.997 0.367
V 0.334 0.333 0.627
V 0.001 0.997 0.430
V 0.001 0.000 0.553
V 0.335 0.330 0.387
V 0.001 0.000 0.609
V 0.335 0.330 0.444
V 0.667 0.664 0.349
V 0.334 0.334 0.566
V 0.668 0.664 0.412
V 0.333 0.334 0.905
V 0.333 0.333 0.684
V 0.333 0.333 0.749
V 0.001 0.000 0.893
V 0.000 0.000 0.675
V 0.999 0.000 0.949
V 0.667 0.666 0.649
V 0.666 0.666 0.927
Sn 0.332 0.334 0.048
Sn 0.001 0.997 0.225
Sn 0.668 0.664 0.281
Sn 0.332 0.334 0.974
Sn 0.000 0.999 0.780
Sn 0.667 0.666 0.718
Ac has 16 or 20 neighbours at 3.29–4.33 Å (uncounted ones from 4.30); V has 7 to 14 neighbours at 2.23–3.68 Å (uncounted ones from 2.99); Sn has 6 to 14 neighbours at 2.65–3.42 Å (uncounted ones from 3.35).
Volume 18.07 Å³/atom. Energy +268.1 meV/atom.

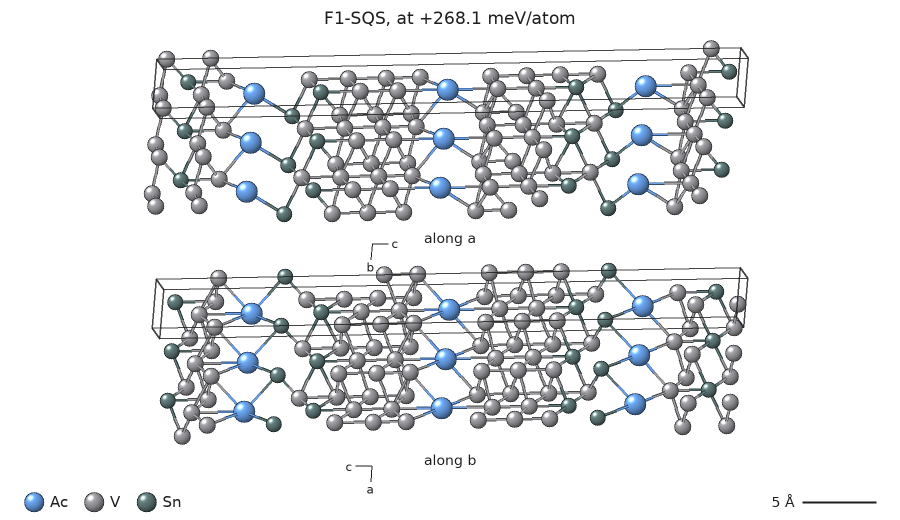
F1-SQS, at +268.1 meV/atom, seen along a (above) and along b (below), with its conventional cell outlined.

## Competing phases

45 phases of these elements were relaxed in the same potential. They are known or predicted structures, some with an element swapped. The lowest mixture of them with the composition AcV9Sn2, by shares of the atoms, with formation energies in eV per atom:
0.2222 of V7Sn (Pmma), -0.0407
0.2222 of Ac3Sn5 (Cmcm), -0.6783
0.5556 of V (R-3m), 0.0000
The mixture's formation energy is -0.1598 and that of the lowest state of AcV9Sn2 is -0.1032 eV per atom, so the crystal lies 56.6 meV/atom above the mixture at 0 K, without zero-point energy. At 0 K in this potential, AcV9Sn2 is unstable against decomposition into V7Sn, Ac3Sn5 and V. A competing phase that the list lacks would raise that height.

Other phases, with the space group that each started in, its formation energy in eV per atom and its height in meV per atom above that mixture's plane:
V (Im-3m) 0.000, 0
V3Sn (Pm-3n) -0.071, +10
V7Sn (I4/mmm) -0.027, +14
Ac3Sn4 (Cmcm) -0.712, +17
V8Sn (I4/mmm) -0.018, +18
V5Sn (Cmmm) -0.032, +23
Ac2Sn3 (P-1) -0.678, +24
Ac3Sn7 (Cmmm) -0.577, +31
Ac2Sn5 (Cmmm) -0.560, +34
AcSn2 (Cmmm) -0.601, +38
V3Sn (P63/mmc) -0.038, +44
V2Sn (I4/mmm) -0.062, +47
AcSn3 (Pm-3m) -0.508, +52
AcSn (Cmcm) -0.731, +65
Ac5Sn11 (Immm) -0.548, +71
AcSn2 (Cmcm) -0.567, +72
VSn (P6/mmm) -0.080, +83
Ac5Sn13 (Immm) -0.499, +88
Ac2Sn5 (Pmmn) -0.503, +92
AcSn3 (P63/mmc) -0.455, +105
AcV6Sn6 (P6/mmm) -0.139, +108
Ac11Sn10 (I4/mmm) -0.701, +117
Ac5Sn4 (Pnma) -0.718, +130
VSn (I4/mmm) -0.027, +136
AcSn4 (Imma) -0.372, +141
AcSn5 (Immm) -0.338, +144
VSn2 (Fddd) -0.070, +147
VSn2 (I4/mcm) -0.058, +159
Ac4Sn3 (I-43d) -0.700, +163
V (Fm-3m) 0.213, +214
Ac5Sn3 (P63/mcm) -0.607, +307
Sn (Fd-3m) 0.000, +325
Ac5Sn3 (I4/mcm) -0.580, +334
Sn (I41/amd) 0.029, +355
Sn (I4/mmm) 0.034, +360
Sn (Pm-3n) 0.037, +363
Ac2Sn (Pnma) -0.500, +453
Ac7Sn3 (P63mc) -0.466, +518
Ac3Sn (P42/n) -0.386, +646
Ac (P63/mmc) 0.000, +1267
Ac (R-3m) 0.005, +1272
Ac (Fm-3m) 0.011, +1278

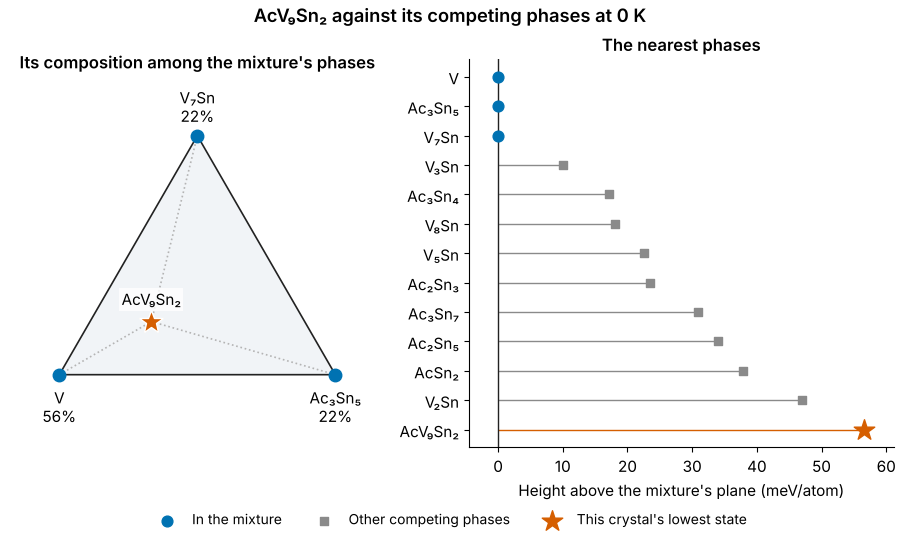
At 0 K the lowest state of AcV9Sn2 lies 56.6 meV/atom above the lowest mixture of the competing phases that were tried, which by shares of the atoms is 56% V, 22% Ac3Sn5 and 22% V7Sn. On the right, the lowest form of each nearby phase is set against a plane through the mixture's energies.

## The polymorphs against temperature

A polymorph is one ordered structure, or one framework with all its orderings, and states of nearly the same structure count as one. Its free energy is its static energy, with the free energy of its own orderings if it has any, plus harmonic vibrations, which for a framework are interpolated between those of up to three orderings. The symmetry copies of a framework's lowest ordering don't count as entropy in it. Polymorphs don't mix: at each temperature the crystal takes the one of lowest free energy. The harmonic estimate flatters floppy frameworks, above all when hot, and knows nothing of melting. Orderings are worked out for only a few frameworks at most, so any other polymorph has no entropy of mixing, and its free energy is an upper bound.

The polymorphs in order of free energy at 300 K, with the space group (at a tolerance of its own, so it can differ from the other tables') and the volume in Å³/atom of the lowest state, and the energy in meV per atom above the products: static, and then the free energy at 100, 300, 600 and 900 K:
F1, P-3m1, 18.09: +56.7; +60.2, +64.6, +74.2, +84.7 (orderings of one framework)
S14, P1, 18.72: +92.7; +94.4, +95.9, +101.3, +107.6
S18, Pm, 18.63: +93.9; +95.5, +96.9, +102.1, +108.1
S11, R-3m, 18.27: +90.6; +94.4, +99.3, +109.9, +121.4
S28, P1, 18.36: +97.1; +98.5, +99.5, +104.2, +109.7 (soft modes, so its free energy is rough)
S27, P21/m, 18.21: +96.8; +98.5, +100.3, +106.1, +112.7
S36, Pmn21, 18.10: +100.0; +101.4, +102.4, +106.9, +112.3 (soft modes, so its free energy is rough)
S29, Pm, 18.30: +97.3; +100.1, +103.6, +112.0, +121.2
S30, P2/m, 18.30: +97.6; +100.7, +104.5, +113.5, +123.4
S47, P1, 18.62: +102.9; +104.0, +104.8, +109.0, +114.1 (vibrations borrowed from the most alike state; soft modes, so its free energy is rough)
S39, P1, 18.22: +101.2; +103.4, +105.8, +112.6, +120.2 (vibrations borrowed from the most alike state)
S46, Pm, 18.46: +102.5; +104.5, +106.7, +113.0, +120.2 (vibrations borrowed from the most alike state)
S57, P-1, 18.16: +107.3; +108.6, +109.8, +114.6, +120.0 (vibrations borrowed from the most alike state; soft modes, so its free energy is rough)

Would AcV9Sn2 split into other compounds? At each temperature in K, its lowest polymorph, that polymorph's free energy in meV per atom above the products', so that it splits where this is positive, and the reaction:
0 (static): S1, +56.6; 3 AcV9Sn2 → V7Sn + Ac3Sn5 + 20 V
100: F1, +60.2; 3 AcV9Sn2 → V7Sn + Ac3Sn5 + 20 V
200: F1, +62.1; 3 AcV9Sn2 → V3Sn + Ac3Sn5 + 24 V
300: F1, +64.6; 3 AcV9Sn2 → V3Sn + Ac3Sn5 + 24 V
450: F1, +69.0; 4 AcV9Sn2 → Ac3Sn5 + AcSn3 + 36 V
600: F1, +74.2; 4 AcV9Sn2 → Ac3Sn5 + AcSn3 + 36 V
750: F1, +79.4; 4 AcV9Sn2 → Ac3Sn5 + AcSn3 + 36 V
900: F1, +84.7; 4 AcV9Sn2 → Ac3Sn5 + AcSn3 + 36 V

In this potential, at 100 K AcV9Sn2 is unstable, and would split into Ac3Sn5, V and V7Sn; at 200 and 300 K it is unstable, and would split into Ac3Sn5, V and V3Sn; at 450, 600, 750 and 900 K it is unstable, and would split into Ac3Sn5, AcSn3 and V. The products are the lowest mixture of the competing phases at each temperature, as ordered harmonic solids or ideal gases at 1 bar. There are no liquids, so a temperature at which a gas appears is rough. They form no solid solutions, which flatters a hot crystal. Nothing here says how fast it would split. Among the products at 0 K, V7Sn and Ac3Sn5 came from a known structure with an element swapped.

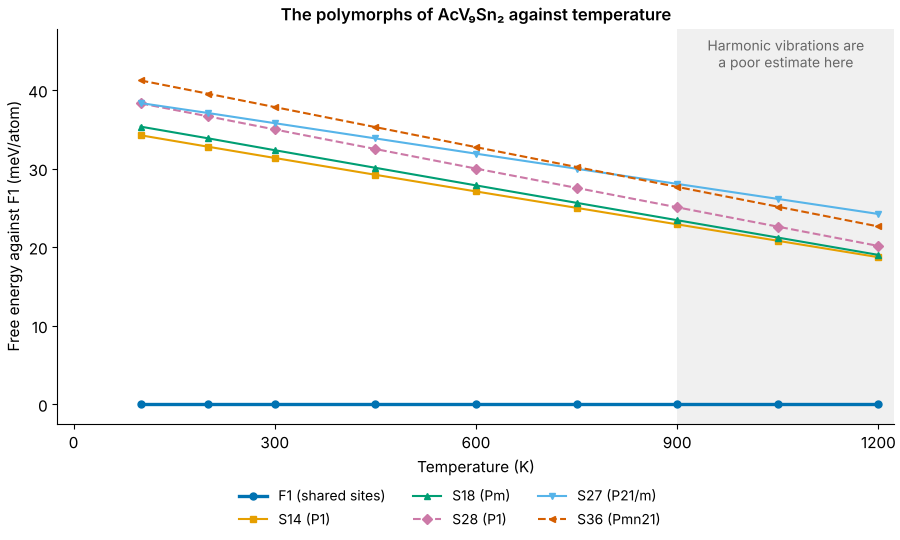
The free energies of the 6 polymorphs that come nearest to the lowest at some temperature up to 900 K, each with harmonic vibrations and any orderings of its own. The lowest is F1 from 100 to 900 K. The next is S14 at 300 K, 31.3 meV/atom higher, and S14 at 900 K, 22.9 meV/atom higher. Dashed lines are rough: S28 and S36 owe much to soft modes, where the harmonic estimate is poor.

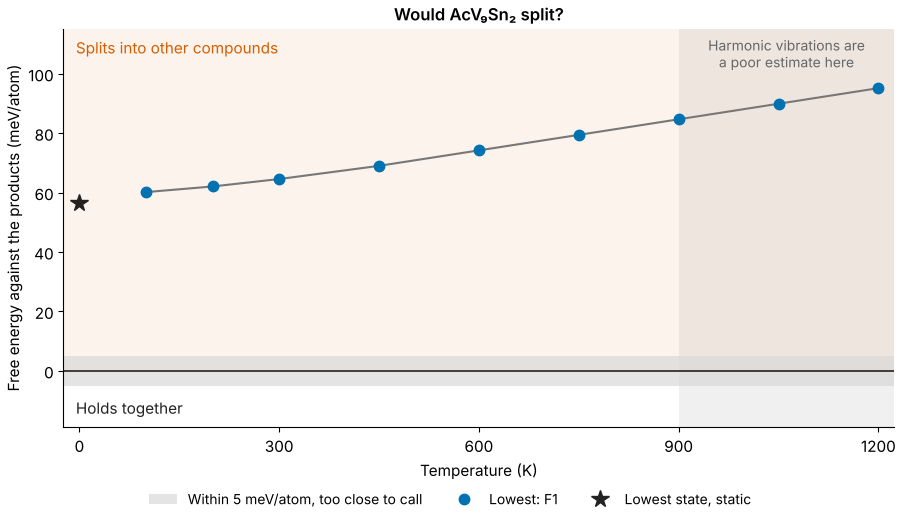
The free energy of the lowest polymorph against the lowest products at each temperature, in the learned potential with harmonic vibrations on both sides. It lies at +64.6 meV/atom at 300 K and +84.7 at 900 K. The products are Ac3Sn5, V and V3Sn at 300 K, and Ac3Sn5, AcSn3 and V at 900 K. They form no solid solutions, and nothing is allowed to melt.
